# Growing a film: the amorphous limit and substrates: Sr4Cu8Si5Se3O24, polymorph S12

The nominal charges in Sr4Cu8Si5Se3O24 are Sr +2, Cu +1, Si +4, Se +4 and O -2.

Five copies of S1, of 132 atoms each, were melted in the learned potential at 3200 K, which is superheated and no melting point, and held there for 8 ps. Each liquid was relaxed as it stood, and also cooled from 2400 to 640 K at 55 K/ps and then relaxed.

To melt it, the crystal was expanded and heated in steps. The slowest element's mean square displacement in each step, as the median of the five, and then in each held liquid over its second half:
```
1200 K  0.25 Å²
1600 K  0.46 Å²
2000 K  0.86 Å²
2500 K  1.74 Å²
3200 K  4.72 Å²
in the liquids: 18.4 13.0 8.2 9.4 6.3 Å²
```

Energies in meV/atom at 0 K. Strongest Bragg peak (S1 has 0.34; above 0.5 not counted as a glass, a test that a recrystallised sample would pass here). Share of the nominal anions bonded to another one.
```
melt  quench   E - E(S1)  V/V(S1)  Bragg peak  paired anions
   1  at once     +131.7     1.04        0.14           0.00
   2  at once     +149.2     1.03        0.13           0.00
   3  at once     +139.0     1.04        0.13           0.03
   4  at once     +126.3     1.00        0.10           0.00
   5  at once     +130.2     1.08        0.10           0.00
   1  cooled       +52.9     0.99        0.12           0.00
   2  cooled       +68.1     1.00        0.09           0.00
   3  cooled       +70.3     1.02        0.12           0.00
   4  cooled       +56.8     0.98        0.12           0.00
   5  cooled       +58.7     0.98        0.10           0.00
at once: 5 glasses, lowest +126.3, mean +135.3, standard deviation 9.0
cooled: 5 glasses, lowest +52.9, mean +61.4, standard deviation 7.5
```

The samples are small and were cooled in picoseconds, so a real amorphous film would lie lower, and the limit is an upper bound. The standard deviation is between melts, and leaves out the error of the potential. Only lattices were compared, with nothing calculated of the interface or of reactions at it. Matches in large cells often arise by chance.

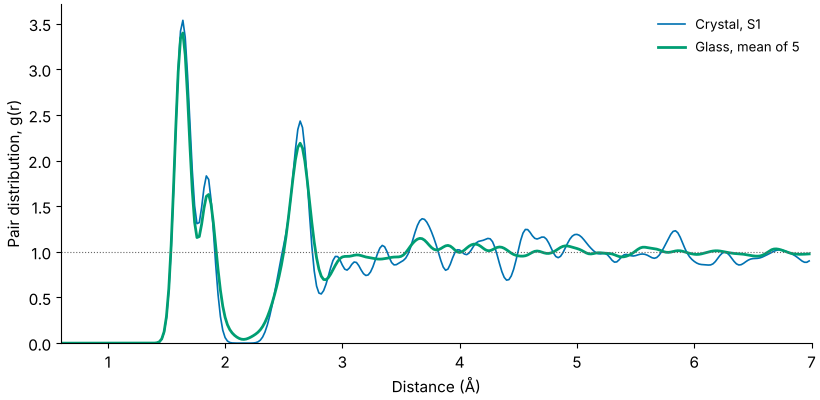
The pair distribution of all atoms in S1 and in the cooled glasses, broadened by 0.05 Å.

Each close polymorph's matches follow. Planes are indexed in the conventional cell on the first line, and a positive strain stretches the film.

```
S12: P1, a b c 7.055 7.759 11.831, angles 106.7 90.0 105.3, from DFT
substrate  face        film plane  cells, film:substrate  area (Å²)  film's strains (%)
Ge         (1 1 1)     (0 1 0)                       1:6       83.1  +1.38 -1.84
GaAs       (1 1 1)     (0 1 0)                       1:6       82.9  +1.30 -1.92
CaF2       (0 0 1)     (1 0 0)                       1:6       87.9  +2.50 -2.49
Si         (0 0 1)     (1 0 0)                       1:6       88.6  +2.91 -2.10
GaP        (0 0 1)     (1 0 0)                       1:6       88.8  +3.00 -2.02
MgO        (1 1 1)     (1 0 -1)                     1:13       98.7  +1.42 -1.49
substrates that match: 9 of 29, the first 6 shown
```

```
S11: P1, a b c 7.163 7.790 11.801, angles 106.5 90.0 106.4, from DFT
substrate  face        film plane  cells, film:substrate  area (Å²)  film's strains (%)
MgO        (1 1 0)     (0 1 -1)                      1:7       86.8  +1.63 -0.26
CaF2       (0 0 1)     (1 0 0)                       1:6       87.9  +2.75 -2.93
Al2O3      (1 1 -2 0)  (0 0 1)                       2:3      106.6  +1.50 -1.85
GaAs       (1 1 1)     (0 0 1)                       2:8      110.6  +2.74 +0.54
Ge         (1 1 1)     (0 0 1)                       2:8      110.7  +2.83 +0.62
substrates that match: 5 of 29
```

```
S6: P1, a b c 7.306 7.844 11.715, angles 72.8 89.1 73.5, from DFT
substrate  face        film plane  cells, film:substrate  area (Å²)  film's strains (%)
MgO        (1 1 0)     (0 1 1)                       1:7       86.8  +2.04 -1.67
Pt         (1 1 1)     (0 1 1)                      1:13       86.9  +2.67 -2.14
Al2O3      (1 1 -2 0)  (0 0 1)                       2:3      106.6  -0.06 -2.92
GaAs       (1 1 1)     (0 0 1)                       2:8      110.6  +2.06 -1.43
Ge         (1 1 1)     (0 0 1)                       2:8      110.7  +2.15 -1.35
substrates that match: 5 of 29
```

```
S8: P1, a b c 7.189 7.864 11.908, angles 71.2 86.3 73.4, from DFT
substrate  face        film plane  cells, film:substrate  area (Å²)  film's strains (%)
KTaO3      (1 1 0)     (1 0 0)                       1:4       89.7  +1.38 -0.18
SrTiO3     (1 1 0)     (1 0 0)                       1:4       85.9  -0.79 -2.31
Si         (0 0 1)     (1 0 0)                       1:6       88.6  +2.32 -2.30
GaP        (0 0 1)     (1 0 0)                       1:6       88.8  +2.40 -2.22
CaF2       (0 0 1)     (1 0 0)                       1:6       87.9  +1.91 -2.70
GaAs       (1 1 0)     (1 0 0)                       1:4       90.3  +1.70 +0.14
substrates that match: 10 of 29, the first 6 shown
```

```
F2: P1, a b c 7.063 8.242 11.527, angles 75.4 86.5 69.9, from DFT, at this ordering's positions with shared sites taken as one
substrate  face        film plane  cells, film:substrate  area (Å²)  film's strains (%)
MgO        (1 1 0)     (0 1 1)                       1:7       86.8  +2.85 -1.94
Cu         (1 1 1)     (1 1 0)                      1:18       98.8  +0.10 -1.16
BaF2       (1 1 1)     (1 1 0)                       1:6       98.8  +0.07 -1.18
NaCl       (0 0 1)     (0 0 1)                       2:7      107.9  +0.47 -1.82
Al2O3      (1 1 -2 0)  (0 0 1)                       2:3      106.6  -0.67 -1.82
AlN        (0 0 0 1)   (0 0 1)                      2:13      108.3  +1.20 -2.13
substrates that match: 13 of 29, the first 6 shown
```

```
F3: P1, a b c 7.546 7.868 11.768, angles 71.0 80.9 78.7, from DFT, at this ordering's positions with shared sites taken as one
substrate  face        film plane  cells, film:substrate  area (Å²)  film's strains (%)
SrTiO3     (1 1 0)     (1 0 0)                       1:4       85.9  -0.46 -1.44
KTaO3      (1 1 0)     (1 0 0)                       1:4       89.7  +1.70 +0.71
Au         (1 1 1)     (0 1 0)                      1:12       87.5  +2.15 -2.33
GaP        (1 1 0)     (1 0 0)                       1:4       83.7  -1.77 -2.73
Si         (1 1 0)     (1 0 0)                       1:4       83.5  -1.85 -2.81
GaAs       (1 1 0)     (1 0 0)                       1:4       90.3  +2.03 +1.03
substrates that match: 12 of 29, the first 6 shown
```

```
S7: P1, a b c 7.560 8.476 10.319, angles 102.0 93.6 95.1, from DFT
substrate  face        film plane  cells, film:substrate  area (Å²)  film's strains (%)
Au         (1 1 1)     (0 1 0)                      1:11       80.2  +2.01 +0.97
substrates that match: 1 of 29
```

```
F1: P1, a b c 7.509 7.620 12.263, angles 72.9 82.5 78.7, from DFT, at this ordering's positions with shared sites taken as one
substrate  face        film plane  cells, film:substrate  area (Å²)  film's strains (%)
GaP        (0 0 1)     (1 0 0)                       1:6       88.8  +1.22 -1.83
Si         (0 0 1)     (1 0 0)                       1:6       88.6  +1.14 -1.91
CaF2       (0 0 1)     (1 0 0)                       1:6       87.9  +0.73 -2.30
BaF2       (1 1 0)     (1 0 -1)                      1:4      107.5  -0.54 -0.90
Au         (1 1 1)     (1 0 -1)                     1:15      109.3  +1.01 -0.77
SrTiO3     (0 0 1)     (1 0 0)                       1:6       91.1  +2.57 -0.53
substrates that match: 8 of 29, the first 6 shown
```

```
S41: P1, a b c 8.413 8.696 9.805, angles 74.6 77.0 71.2, from DFT
substrate  face        film plane  cells, film:substrate  area (Å²)  film's strains (%)
LiF        (0 0 1)     (0 0 1)                       1:9       71.2  +2.48 +0.28
ZnO        (0 0 0 1)   (0 1 0)                       1:9       81.4  +2.96 -1.70
Pt         (1 1 1)     (1 1 0)                      1:15      100.2  +2.20 +0.50
AlN        (0 0 0 1)   (0 1 1)                      1:11       91.6  -0.53 -2.46
KCl        (0 0 1)     (1 1 0)                       1:5       97.0  +2.02 -2.54
substrates that match: 5 of 29
```

Those substrates' conventional cells, in Å, as relaxed in r²SCAN+rVV10:
```
Ge       Fd-3m     5.654 5.654 5.654
GaAs     F-43m     5.649 5.649 5.649
CaF2     Fm-3m     5.413 5.413 5.413
Si       Fd-3m     5.434 5.434 5.434
GaP      F-43m     5.439 5.439 5.439
MgO      Fm-3m     4.187 4.187 4.187
Al2O3    R-3c      4.750 4.750 12.962
Pt       Fm-3m     3.929 3.929 3.929
KTaO3    Pm-3m     3.982 3.982 3.982
SrTiO3   Pm-3m     3.897 3.897 3.897
Cu       Fm-3m     3.561 3.561 3.561
BaF2     Fm-3m     6.166 6.166 6.166
NaCl     Fm-3m     5.551 5.551 5.551
AlN      P6_3mc    3.101 3.101 4.969
Au       Fm-3m     4.103 4.103 4.103
LiF      Fm-3m     3.977 3.977 3.977
ZnO      P6_3mc    3.231 3.231 5.201
KCl      Fm-3m     6.230 6.230 6.230
```
